# Inelastic neutron scattering: Sr4Cu8Si5Se3O24, polymorph S11

The nominal charges in Sr4Cu8Si5Se3O24 are Sr +2, Cu +1, Si +4, Se +4 and O -2.

The phonons here are calculated in the learned interatomic potential that was used for the structure search.

A neutron that creates a phonon loses that phonon's energy, so the scattering at each momentum transfer Q maps the spectrum. For one mode of angular frequency ω and eigenvector e, the strength is |Σ b·exp(−Q·U·Q/2)·(Q·e)/√m|²·(n + 1)·ħ/(2ω). Σ runs over the primitive cell's N atoms, b is the natural element's coherent scattering length in pymatgen's table, U the atom's mean square displacement, m its mass and n the mode's occupation. The dynamical matrix is taken at Q with the atoms' positions in its phases, so e already holds the phase factor through which the atoms interfere. S(Q, E) is the sum of the strengths in an energy bin, averaged over the directions of Q, and divided by N and by the bin's width. Modes under 0.1 THz are left out.

## Polymorph S11

The phonons are the learned potential's, from a supercell of 2904 atoms. In each of 40 shells of Q, 0.25 1/Å thick, 100 vectors were drawn at random. The table gives S(Q, E) in thousandths of fm² per meV and atom, averaged over ranges of Q in 1/Å. Empty rows are skipped. Below the optical modes the scattering comes from few of the vectors, and is the least sure. Warming fills the low modes, but its thermal factor also weakens every one-phonon line, so the warm spectrum can lie under the cold one at high energies.

| Energy (meV) | 20 K, Q 0 to 2 | 20 K, Q 2 to 4 | 20 K, Q 4 to 6 | 20 K, Q 6 to 8 | 20 K, Q 8 to 10 | 300 K, Q 2 to 10 |
| --- | --- | --- | --- | --- | --- | --- |
| 0.0 to 2.6 | 0.7 | 11.1 | 13.7 | 46.7 | 81.2 | 218.4 |
| 2.6 to 5.2 | 2.3 | 26.0 | 75.9 | 131.7 | 182.5 | 357.0 |
| 5.2 to 7.8 | 4.6 | 47.2 | 136.6 | 241.6 | 337.9 | 459.3 |
| 7.8 to 10.4 | 6.0 | 56.6 | 157.8 | 265.7 | 394.0 | 392.3 |
| 10.4 to 12.9 | 4.6 | 37.7 | 103.5 | 178.6 | 264.4 | 216.3 |
| 12.9 to 15.5 | 4.3 | 30.9 | 87.0 | 148.7 | 223.8 | 159.3 |
| 15.5 to 18.1 | 3.7 | 26.5 | 71.0 | 125.0 | 186.5 | 119.6 |
| 18.1 to 20.7 | 2.6 | 22.0 | 58.7 | 104.2 | 141.6 | 85.9 |
| 20.7 to 23.3 | 2.6 | 19.6 | 53.5 | 88.4 | 134.3 | 73.4 |
| 23.3 to 25.9 | 1.7 | 11.5 | 32.1 | 54.8 | 78.6 | 41.7 |
| 25.9 to 28.5 | 1.3 | 11.0 | 29.9 | 50.8 | 76.1 | 38.2 |
| 28.5 to 31.1 | 0.9 | 7.3 | 20.8 | 35.2 | 49.5 | 23.7 |
| 31.1 to 33.7 | 0.8 | 6.6 | 18.5 | 31.5 | 47.4 | 20.8 |
| 33.7 to 36.2 | 0.7 | 5.4 | 15.5 | 25.6 | 38.4 | 16.9 |
| 36.2 to 38.8 | 1.2 | 8.4 | 23.1 | 38.1 | 56.7 | 23.7 |
| 38.8 to 41.4 | 1.0 | 6.9 | 19.9 | 31.5 | 49.2 | 20.1 |
| 41.4 to 44.0 | 0.6 | 4.6 | 13.0 | 21.3 | 32.8 | 13.1 |
| 44.0 to 46.6 | 0.4 | 2.8 | 8.0 | 12.8 | 21.3 | 8.3 |
| 46.6 to 49.2 | 1.1 | 6.8 | 17.6 | 31.1 | 44.2 | 16.0 |
| 49.2 to 51.8 | 0.7 | 4.2 | 12.3 | 20.9 | 30.9 | 11.8 |
| 51.8 to 54.4 | 0.8 | 4.7 | 13.1 | 22.3 | 35.7 | 13.0 |
| 54.4 to 57.0 | 1.0 | 5.8 | 15.8 | 26.5 | 42.0 | 14.8 |
| 57.0 to 59.5 | 0.6 | 3.7 | 10.1 | 17.5 | 27.5 | 9.9 |
| 59.5 to 62.1 | 0.6 | 3.5 | 9.4 | 15.6 | 24.6 | 9.0 |
| 62.1 to 64.7 | 0.6 | 3.3 | 8.1 | 15.2 | 23.0 | 8.1 |
| 64.7 to 67.3 | 0.9 | 4.2 | 12.0 | 20.1 | 32.1 | 10.9 |
| 67.3 to 69.9 | 0.5 | 2.9 | 7.9 | 12.9 | 23.0 | 7.5 |
| 69.9 to 72.5 | 0.3 | 1.5 | 3.9 | 7.0 | 11.4 | 4.0 |
| 72.5 to 75.1 | 0.5 | 2.4 | 6.3 | 10.8 | 17.9 | 6.0 |
| 75.1 to 77.7 | 0.2 | 0.9 | 2.5 | 4.4 | 7.1 | 2.4 |
| 77.7 to 80.3 | 0.2 | 1.0 | 2.7 | 4.1 | 7.2 | 2.5 |
| 80.3 to 82.8 | 0.1 | 0.4 | 0.8 | 1.5 | 2.8 | 0.9 |
| 82.8 to 85.4 | 0.1 | 0.2 | 0.7 | 1.3 | 1.9 | 0.7 |
| 85.4 to 88.0 | 0.4 | 2.4 | 5.9 | 10.2 | 16.0 | 5.7 |
| 88.0 to 90.6 | 0.4 | 3.1 | 6.7 | 13.1 | 18.6 | 6.4 |
| 90.6 to 93.2 | 0.3 | 2.3 | 5.1 | 9.7 | 14.5 | 4.9 |
| 93.2 to 95.8 | 0.3 | 2.0 | 4.4 | 8.7 | 12.1 | 4.3 |
| 95.8 to 98.4 | 0.2 | 1.1 | 2.4 | 4.5 | 6.1 | 2.2 |
| 98.4 to 101.0 | 0.3 | 1.3 | 3.1 | 6.1 | 8.6 | 2.8 |
| 101.0 to 103.6 | 0.5 | 1.9 | 4.4 | 8.6 | 13.2 | 4.1 |
| 106.1 to 108.7 | 0.2 | 0.8 | 1.8 | 3.6 | 5.2 | 1.9 |
| 108.7 to 111.3 | 0.1 | 0.5 | 1.0 | 2.6 | 3.1 | 1.2 |
| 111.3 to 113.9 | 0.2 | 1.5 | 2.7 | 5.9 | 8.0 | 3.0 |
| 113.9 to 116.5 | 0.1 | 1.0 | 1.8 | 3.9 | 5.2 | 2.0 |
| 116.5 to 119.1 | 0.2 | 1.8 | 3.4 | 7.2 | 9.3 | 3.7 |
| 119.1 to 121.7 | 0.3 | 1.7 | 3.3 | 7.4 | 9.4 | 3.7 |
| 121.7 to 124.3 | 0.1 | 0.9 | 1.8 | 3.8 | 5.1 | 2.0 |
| 124.3 to 126.9 | 0.1 | 0.9 | 1.5 | 3.8 | 4.1 | 1.7 |
| 126.9 to 129.5 | 0.2 | 0.8 | 1.7 | 4.0 | 5.3 | 2.1 |
| 129.5 to 132.0 | 0.1 | 0.9 | 1.7 | 4.0 | 4.8 | 1.9 |
| 132.0 to 134.6 | 0.1 | 0.7 | 1.1 | 2.9 | 3.4 | 1.4 |
| 134.6 to 137.2 | 0.1 | 0.8 | 1.5 | 3.7 | 4.8 | 1.8 |
| 137.2 to 139.8 | 0.0 | 0.0 | 0.0 | 0.0 | 0.1 | 0.0 |
| 139.8 to 142.4 | 0.1 | 0.8 | 1.5 | 3.7 | 4.8 | 1.8 |

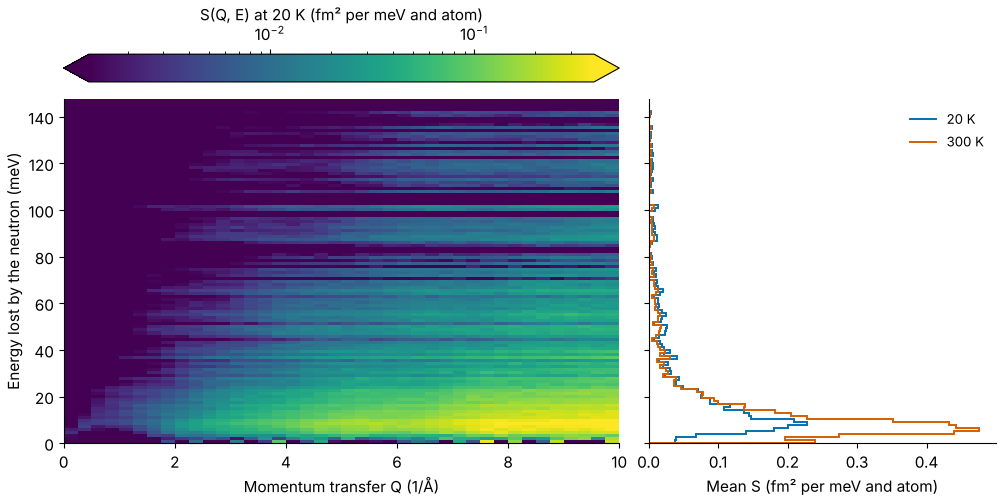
The coherent one-phonon scattering by a powder of S11 at 20 K (left, on a logarithmic scale), and its mean over Q from 2 to 10 1/Å at two temperatures (right). The speckle comes from sampling 100 vectors in each shell of Q.

These are the peaks of the mean spectrum at 20 K. A peak is a bin, 1.29 meV wide, that stands over three combined standard errors above the dip between it and any higher one. The search starts after the first bin that lies wholly above 0.1 THz, and at most the ten highest are listed.

| Energy (meV) | THz | S (fm² per meV and atom) | Standard error of S over ten batches of directions |
| --- | --- | --- | --- |
| 8.4 | 2.03 | 0.2285 | ±0.0023 |
| 16.2 | 3.91 | 0.1164 | ±0.0011 |
| 27.8 | 6.73 | 0.0439 | ±0.0007 |
| 30.4 | 7.36 | 0.0328 | ±0.0005 |
| 34.3 | 8.29 | 0.0276 | ±0.0005 |
| 36.9 | 8.92 | 0.0413 | ±0.0005 |
| 39.5 | 9.55 | 0.0312 | ±0.0006 |
| 49.8 | 12.05 | 0.0260 | ±0.0004 |
| 55.0 | 13.30 | 0.0251 | ±0.0005 |
| 65.4 | 15.81 | 0.0209 | ±0.0003 |

## Limits

The bars cover the sampling alone. Incoherent scattering, absorption, scattering by several phonons and the modes' widths are left out, as is which Q and E an instrument can reach. No separate long-range electric term is added to the phonons, so the splitting of longitudinal from transverse optical modes is missing at Γ and rough near it.
